# Growing a film: the amorphous limit and substrates: HfMo3F22, polymorph S2

The nominal charges in HfMo3F22 are Hf +4, Mo +6 and F -1.

Five copies of S1, of 104 atoms each, were melted in the learned potential at 2500 K, which is superheated and no melting point, and held there for 8 ps. Each liquid was relaxed as it stood, and also cooled from 1875 to 500 K at 43 K/ps and then relaxed.

To melt it, the crystal was expanded and heated in steps. The slowest element's mean square displacement in each step, as the median of the five, and then in each held liquid over its second half:
```
1200 K  1.05 Å²
1600 K  2.37 Å²
2000 K  4.06 Å²
2500 K  5.36 Å²
in the liquids: 7.8 12.0 10.8 4.6 14.5 Å²
```

Energies in meV/atom at 0 K. Strongest Bragg peak (S1 has 0.92; above 0.5 not counted as a glass). Share of the nominal anions bonded to another one.
```
melt  quench   E - E(S1)  V/V(S1)  Bragg peak  paired anions
   1  at once      +24.8     1.22        0.31           0.00
   2  at once      +29.0     1.16        0.11           0.00
   3  at once      +21.3     1.18        0.16           0.00
   4  at once      +27.1     1.18        0.33           0.00
   5  at once      +35.6     1.17        0.20           0.00
   1  cooled       +23.9     1.16        0.20           0.00
   2  cooled       +20.4     1.18        0.10           0.00
   3  cooled       +17.4     1.12        0.14           0.00
   4  cooled       +24.7     1.17        0.12           0.00
   5  cooled       +18.9     1.14        0.14           0.00
at once: 5 glasses, lowest +21.3, mean +27.6, standard deviation 5.3
cooled: 5 glasses, lowest +17.4, mean +21.1, standard deviation 3.2
```

The samples are small and were cooled in picoseconds, so a real amorphous film would lie lower, and the limit is an upper bound. The standard deviation is between melts, and leaves out the error of the potential. Only lattices were compared, with nothing calculated of the interface or of reactions at it. Matches in large cells often arise by chance.

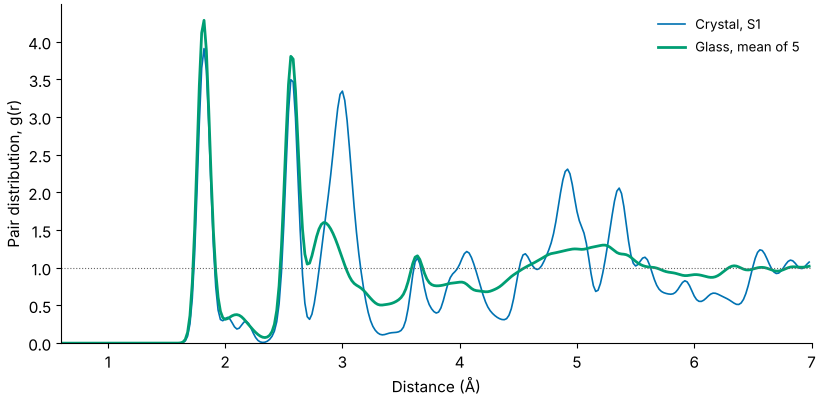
The pair distribution of all atoms in S1 and in the cooled glasses, broadened by 0.05 Å.

Each close polymorph's matches follow. Planes are indexed in the conventional cell on the first line, and a positive strain stretches the film.

```
S2: P-1, a b c 5.008 12.181 12.401, angles 111.4 90.4 90.1, from DFT
substrate  face        film plane  cells, film:substrate  area (Å²)  film's strains (%)
MgO        (1 1 1)     (0 0 1)                       1:8       60.7  +2.38 -2.79
Au         (1 1 1)     (0 1 1)                      1:14      102.1  +0.40 -0.06
substrates that match: 2 of 29
```

```
S1: P-1, a b c 5.010 8.744 16.952, angles 90.9 98.4 106.2, from DFT
substrate  face        film plane  cells, film:substrate  area (Å²)  film's strains (%)
LiF        (0 0 1)     (0 0 1)                      2:11       87.0  +2.65 +0.76
MgO        (1 1 1)     (0 1 0)                      1:11       83.5  +2.35 -2.91
Al2O3      (0 1 -1 2)  (0 1 1)                       1:4       97.2  +2.15 -1.05
substrates that match: 3 of 29
```

```
S3: C2/c, a b c 10.300 31.143 5.002, angles 90.0 118.6 90.0, from DFT
substrate  face        film plane  cells, film:substrate  area (Å²)  film's strains (%)
LiNbO3     (0 0 0 1)   (0 1 0)                       1:2       45.3  +2.29 -2.02
MgO        (1 1 1)     (0 1 0)                       1:6       45.5  +2.53 -1.79
Au         (1 1 1)     (1 1 0)                      1:11       80.2  +0.46 -1.59
GaP        (1 1 1)     (0 1 0)                       2:7       89.7  +1.74 -2.55
Si         (1 1 1)     (0 1 0)                       2:7       89.5  +1.65 -2.63
Al2O3      (1 1 -2 0)  (1 3 0)                       1:3      106.6  +2.67 +0.55
substrates that match: 6 of 29
```

```
F1: P-1, a b c 4.998 9.639 15.016, angles 90.2 96.4 99.0, from DFT, at this ordering's positions with shared sites taken as one
substrate  face        film plane  cells, film:substrate  area (Å²)  film's strains (%)
Cu         (1 1 1)     (0 1 -1)                     1:16       87.8  +2.22 -1.91
Au         (1 1 1)     (0 1 1)                      1:12       87.5  +0.62 -2.66
LiNbO3     (0 0 0 1)   (0 1 1)                       1:4       90.6  +2.42 -0.92
InP        (1 1 0)     (0 0 1)                       2:4       98.0  +2.48 +0.49
LiF        (0 0 1)     (0 0 1)                      2:12       94.9  +2.34 -2.56
MgAl2O4    (1 1 0)     (0 0 1)                       2:2       92.0  -0.72 -2.66
substrates that match: 7 of 29, the first 6 shown
```

```
S15: P-1, a b c 4.962 9.662 14.794, angles 90.3 90.3 90.5, from DFT
substrate  face        film plane  cells, film:substrate  area (Å²)  film's strains (%)
Au         (1 1 1)     (0 1 0)                      1:10       72.9  +1.29 -1.96
Cu         (1 1 1)     (0 1 1)                      1:16       87.8  +1.48 -1.53
BaF2       (0 0 1)     (0 0 1)                       2:5       95.0  +0.97 -1.82
KCl        (0 0 1)     (0 0 1)                       2:5       97.0  +2.03 -0.80
substrates that match: 4 of 29
```

```
S45: P1, a b c 4.951 12.348 13.033, angles 113.9 92.6 90.6, from DFT
substrates that match: 0 of 29
```

```
S65: P1, a b c 4.993 12.158 13.399, angles 66.4 81.2 89.7, from DFT
substrate  face        film plane  cells, film:substrate  area (Å²)  film's strains (%)
Cu         (1 1 1)     (0 1 0)                      1:12       65.9  +1.86 -2.18
Au         (1 1 1)     (0 1 0)                       1:9       65.6  +1.65 -2.38
MgO        (1 1 1)     (0 0 1)                       1:8       60.7  +2.72 -2.62
Al2O3      (1 1 -2 0)  (0 1 -1)                      1:3      106.6  +2.50 -2.15
LiNbO3     (0 0 0 1)   (0 1 2)                       1:5      113.3  +2.88 -1.96
substrates that match: 5 of 29
```

```
S64: P1, a b c 4.999 12.105 13.583, angles 114.5 98.9 90.4, from DFT
substrate  face        film plane  cells, film:substrate  area (Å²)  film's strains (%)
MgO        (1 1 1)     (0 0 1)                       1:8       60.7  +2.59 -2.19
LiNbO3     (0 0 0 1)   (0 1 0)                       1:3       68.0  +2.91 -1.52
Cu         (1 1 1)     (0 1 -2)                     1:20      109.8  +0.85 -1.90
Au         (1 1 1)     (0 1 1)                      1:15      109.3  +1.95 -0.30
substrates that match: 4 of 29
```

```
S16: P-1, a b c 4.970 9.428 16.312, angles 78.0 81.8 74.8, from DFT
substrate  face        film plane  cells, film:substrate  area (Å²)  film's strains (%)
Au         (1 1 1)     (0 1 0)                      1:11       80.2  +1.21 -1.26
Cu         (1 1 1)     (0 1 1)                      1:16       87.8  +2.40 +1.16
LiNbO3     (0 0 0 1)   (0 0 1)                       2:4       90.6  +2.92 -2.64
substrates that match: 3 of 29
```

```
S5: P-1, a b c 5.283 7.299 19.226, angles 98.8 90.9 97.6, from DFT
substrate  face        film plane  cells, film:substrate  area (Å²)  film's strains (%)
CaF2       (1 1 0)     (0 1 0)                       1:5      103.6  +2.66 -0.65
SiC        (0 0 0 1)   (0 1 1)                      1:14      114.6  +1.91 -1.38
LaAlO3     (0 1 -1 2)  (0 1 1)                       1:4      114.4  +2.01 -1.67
AlN        (0 0 0 1)   (0 1 1)                      1:14      116.6  +2.82 -0.50
substrates that match: 4 of 29
```

```
S14: P-1, a b c 5.203 7.344 19.264, angles 100.6 93.0 98.4, from DFT
substrate  face        film plane  cells, film:substrate  area (Å²)  film's strains (%)
MgO        (1 1 0)     (0 1 -1)                      1:8       99.2  +0.99 -1.74
LiNbO3     (0 0 0 1)   (0 1 -2)                      1:5      113.3  +2.22 -2.05
SiC        (0 0 0 1)   (0 1 1)                      1:14      114.6  +2.34 -1.50
LaAlO3     (0 1 -1 2)  (0 1 1)                       1:4      114.4  +2.68 -2.01
substrates that match: 4 of 29
```

```
S254: P1, a b c 4.980 12.064 13.740, angles 113.7 90.4 91.1, from DFT
substrate  face        film plane  cells, film:substrate  area (Å²)  film's strains (%)
Au         (1 1 1)     (0 1 -1)                     1:10       72.9  +2.99 +0.20
Cu         (1 1 1)     (0 1 1)                      1:20      109.8  +1.33 +0.65
substrates that match: 2 of 29
```

```
S290: P-1, a b c 5.075 12.450 13.514, angles 115.0 97.6 90.9, from DFT
substrate  face        film plane  cells, film:substrate  area (Å²)  film's strains (%)
Al2O3      (1 1 -2 0)  (0 1 -1)                      1:2       71.1  +2.80 -1.47
LiNbO3     (0 0 0 1)   (0 1 0)                       1:3       68.0  +2.95 -2.87
Cu         (1 1 1)     (0 1 1)                      1:20      109.8  +1.68 -2.64
Au         (1 1 1)     (0 1 1)                      1:15      109.3  +1.47 -2.84
MgO        (1 1 1)     (0 1 -2)                     1:15      113.8  +1.22 -2.15
substrates that match: 5 of 29
```

Those substrates' conventional cells, in Å, as relaxed in r²SCAN+rVV10:
```
MgO      Fm-3m     4.187 4.187 4.187
Au       Fm-3m     4.103 4.103 4.103
LiF      Fm-3m     3.977 3.977 3.977
Al2O3    R-3c      4.750 4.750 12.962
LiNbO3   R3c       5.115 5.115 13.844
GaP      F-43m     5.439 5.439 5.439
Si       Fd-3m     5.434 5.434 5.434
Cu       Fm-3m     3.561 3.561 3.561
InP      F-43m     5.887 5.887 5.887
MgAl2O4  Fd-3m     8.064 8.064 8.064
BaF2     Fm-3m     6.166 6.166 6.166
KCl      Fm-3m     6.230 6.230 6.230
CaF2     Fm-3m     5.413 5.413 5.413
SiC      P6_3mc    3.074 3.074 10.063
LaAlO3   R-3c      5.351 5.351 13.075
AlN      P6_3mc    3.101 3.101 4.969
```
